# The electronic structure of Na4SrTe2F2, state by state (part 1 of 2)

The nominal charges in Na4SrTe2F2 are Na +1, Sr +2, Te -2 and F -1. A search with a learned interatomic potential found its low states, of which a few were chosen to stand for the rest. The states were relaxed in DFT (VASP 6.6.1, r²SCAN+rVV10, PAW, a cutoff of 600 eV, no spin-orbit coupling and no U), keeping their symmetry. They were picked by the potential's energies, as the lowest states of the close polymorphs and of some unlike ones, with samples of the orderings, so some low states are left out. The relaxations used a coarser k-mesh than the final energies and bands. A structure is given by its space group, its conventional cell in Å and degrees, and one atom of each site, with its Wyckoff position and fractional coordinates. Wave vectors and meshes refer to the primitive cell that was calculated, which isn't always the one printed. An atom's neighbours are those within 1.2 times the distance of its nearest, with each distance scaled by the two atoms' covalent radii, and any within the sum of those radii.

F1-1, one ordering of polymorph F1, has 18 atoms in the cell that was calculated.
Its relaxation, from the learned potential's structure, with the volume in Å³/atom, the pressure in GPa, the largest force in eV/Å and the energy in meV/atom above the last step's:
21.985 +0.06 0.093 +0.20
22.428 -0.65 0.088 +1.28
21.959 +0.16 0.007 +0.01
22.017 -0.03 0.010 +0.01
21.992 +0.01 0.002 0.00
Relaxed:
Cmcm; a 4.560, b 26.261, c 6.612, α 90.0, β 90.0, γ 90.0
Na 8f 0.000 0.624 0.498
Na 4c 0.000 0.939 0.750
Na 4b 0.500 0.000 0.500
Sr 4c 0.500 0.713 0.750
Te 4c 0.000 0.937 0.250
Te 4c 0.000 0.812 0.750
F 4c 0.000 0.679 0.750
F 4c 0.500 0.938 0.750
Na has 6 Te/F at 2.21–3.32 Å; Sr has 6 Te/F at 2.45–3.47 Å.
By those neighbours, the Na polyhedra share corners, edges and faces with one another and form sheets; the Sr polyhedra share corners and edges with one another and form sheets. All the bonds between cations and anions together form a three-dimensional network.

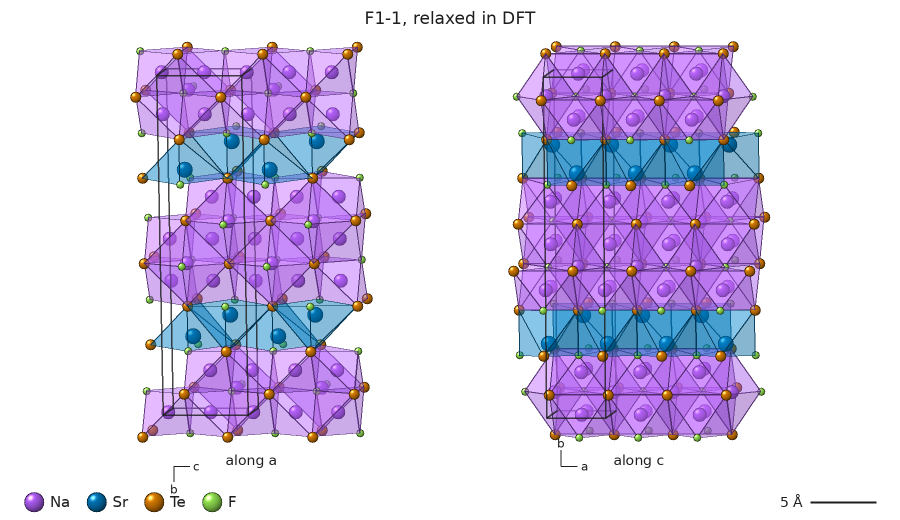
F1-1, relaxed in DFT, seen along a (left) and along c (right), with its conventional cell outlined. Polyhedra are drawn round Na and Sr.

Volume 21.99 Å³/atom. Energy 0.0 meV/atom above DFT's lowest, where the learned potential had 0.0 above its own lowest of these.
On the final k-mesh, 5×4×2, the largest force is 0.004 eV/Å.
The gap is 3.07 eV, and the smallest direct one 3.08 eV.
The valence top lies at Y, and is 99% Te p. Its inverse masses along x, y and z are 3.28, 0.10 and 0.24 per electron mass.
The conduction bottom lies at Γ, and is 42% Te s, 31% Na s, 20% Sr s and 5% F s. Its inverse masses along x, y and z are 3.24, 3.87 and 4.24 per electron mass.
The relaxation and the bands in r²SCAN+rVV10 took 1998 s on 16 CPU cores (AMD EPYC).
In our DFT code, on that code's own k-mesh, r²SCAN without rVV10 gives a gap of 3.10 eV and the hybrid with 25.5% exact exchange 4.40 eV. That share is 1/ε∞, with ε∞ = 3.91 from r²SCAN's linear response for this state. Adding the shift gives 4.37 eV.
The bands nearest the valence top, in eV from it:
Γ: -1.41 -1.12 -0.53 -0.41 -0.39 -0.28 -0.12 -0.01 3.08 3.22 3.82 4.12 4.25 4.46 4.87 5.05
Y: -1.02 -0.95 -0.79 -0.64 -0.40 -0.28 -0.13 0.00 3.37 3.69 3.82 3.99 4.13 4.25 4.79 4.84
C_0: -1.53 -1.52 -1.33 -1.30 -0.90 -0.88 -0.48 -0.46 3.17 3.17 4.25 4.40 4.90 4.97 5.03 5.20
SIGMA_0: -1.53 -1.52 -1.33 -1.30 -0.90 -0.88 -0.48 -0.46 3.17 3.17 4.25 4.40 4.90 4.97 5.03 5.20
Z: -1.12 -1.12 -0.56 -0.56 -0.42 -0.42 -0.11 -0.11 4.34 4.34 4.38 4.38 4.74 4.74 5.20 5.20
A_0: -1.65 -1.65 -1.50 -1.50 -0.99 -0.99 -0.39 -0.39 3.85 3.85 4.12 4.12 4.60 4.60 5.01 5.01
E_0: -1.65 -1.65 -1.50 -1.50 -0.99 -0.99 -0.39 -0.39 3.85 3.85 4.12 4.12 4.60 4.60 5.01 5.01
T: -1.02 -1.02 -0.56 -0.56 -0.42 -0.42 -0.11 -0.11 4.25 4.25 4.39 4.39 4.85 4.85 5.36 5.36
S: -1.53 -1.51 -1.32 -1.30 -0.91 -0.88 -0.47 -0.45 3.16 3.19 4.22 4.47 4.88 5.03 5.04 5.09
R: -1.65 -1.65 -1.50 -1.50 -0.99 -0.99 -0.38 -0.38 3.86 3.86 4.11 4.11 4.59 4.59 5.06 5.06
0.1 of the way from Γ to Y: -1.41 -1.12 -0.53 -0.41 -0.40 -0.28 -0.12 -0.01 3.08 3.22 3.83 4.12 4.25 4.45 4.87 5.01
0.2 of the way from Γ to Y: -1.42 -1.10 -0.54 -0.42 -0.41 -0.28 -0.12 -0.01 3.11 3.23 3.84 4.12 4.25 4.43 4.87 4.97
0.3 of the way from Γ to Y: -1.39 -1.09 -0.55 -0.45 -0.41 -0.28 -0.12 -0.01 3.15 3.25 3.86 4.11 4.25 4.40 4.86 4.94
0.4 of the way from Γ to Y: -1.33 -1.06 -0.56 -0.49 -0.40 -0.28 -0.12 -0.01 3.21 3.27 3.88 4.11 4.25 4.35 4.85 4.91
0.5 of the way from Γ to Y: -1.28 -1.04 -0.58 -0.54 -0.40 -0.28 -0.12 -0.01 3.27 3.29 3.91 4.10 4.25 4.28 4.84 4.89
0.6 of the way from Γ to Y: -1.22 -1.01 -0.60 -0.59 -0.40 -0.28 -0.12 0.00 3.31 3.35 3.93 4.10 4.19 4.25 4.83 4.87
0.7 of the way from Γ to Y: -1.15 -0.99 -0.65 -0.61 -0.40 -0.28 -0.12 0.00 3.33 3.44 3.95 4.10 4.11 4.25 4.83 4.84
0.8 of the way from Γ to Y: -1.09 -0.97 -0.71 -0.63 -0.40 -0.28 -0.13 0.00 3.35 3.54 3.95 4.02 4.12 4.25 4.82 4.84
0.9 of the way from Γ to Y: -1.04 -0.96 -0.76 -0.64 -0.40 -0.28 -0.13 0.00 3.36 3.63 3.88 4.00 4.13 4.25 4.80 4.84
0.1 of the way from Y to C_0: -1.02 -0.95 -0.79 -0.64 -0.46 -0.34 -0.19 -0.06 3.36 3.74 3.86 4.07 4.14 4.22 4.80 4.88
0.2 of the way from Y to C_0: -1.03 -0.95 -0.80 -0.63 -0.59 -0.47 -0.36 -0.21 3.33 3.86 3.94 4.13 4.18 4.30 4.83 5.01
0.3 of the way from Y to C_0: -1.09 -0.94 -0.89 -0.76 -0.62 -0.59 -0.59 -0.42 3.30 4.01 4.01 4.01 4.23 4.63 4.88 5.19
0.4 of the way from Y to C_0: -1.25 -1.10 -0.92 -0.90 -0.80 -0.67 -0.60 -0.60 3.26 3.88 4.07 4.15 4.28 4.94 4.96 5.26
0.5 of the way from Y to C_0: -1.42 -1.34 -1.13 -0.92 -0.91 -0.84 -0.59 -0.58 3.22 3.73 4.10 4.26 4.37 5.00 5.13 5.34
0.6 of the way from Y to C_0: -1.45 -1.39 -1.35 -1.14 -0.89 -0.84 -0.56 -0.56 3.19 3.58 4.12 4.31 4.51 5.03 5.19 5.39
0.7 of the way from Y to C_0: -1.53 -1.42 -1.36 -1.34 -0.88 -0.85 -0.53 -0.53 3.16 3.45 4.15 4.35 4.67 5.00 5.24 5.33
0.8 of the way from Y to C_0: -1.53 -1.49 -1.39 -1.33 -0.88 -0.85 -0.51 -0.50 3.14 3.34 4.18 4.38 4.83 4.95 5.19 5.29
0.9 of the way from Y to C_0: -1.54 -1.52 -1.35 -1.31 -0.87 -0.87 -0.49 -0.48 3.15 3.24 4.22 4.39 4.91 4.98 5.09 5.17
0.1 of the way from SIGMA_0 to Γ: -1.54 -1.52 -1.31 -1.30 -0.93 -0.90 -0.47 -0.44 3.13 3.23 4.27 4.41 4.85 4.92 5.04 5.30
0.2 of the way from SIGMA_0 to Γ: -1.55 -1.52 -1.31 -1.30 -0.98 -0.92 -0.47 -0.43 3.10 3.31 4.25 4.42 4.73 4.97 5.11 5.21
0.3 of the way from SIGMA_0 to Γ: -1.53 -1.42 -1.32 -1.31 -1.03 -0.95 -0.47 -0.42 3.10 3.42 4.17 4.47 4.61 4.97 5.22 5.24
0.4 of the way from SIGMA_0 to Γ: -1.46 -1.33 -1.33 -1.23 -1.07 -0.98 -0.48 -0.41 3.11 3.55 4.04 4.47 4.55 4.92 5.31 5.38
0.5 of the way from SIGMA_0 to Γ: -1.35 -1.33 -1.29 -1.04 -1.02 -1.00 -0.49 -0.40 3.13 3.70 3.87 4.33 4.68 4.87 5.38 5.40
0.6 of the way from SIGMA_0 to Γ: -1.34 -1.16 -1.12 -1.05 -0.86 -0.74 -0.50 -0.39 3.16 3.68 3.85 4.19 4.81 4.83 5.08 5.40
0.7 of the way from SIGMA_0 to Γ: -1.38 -1.08 -0.88 -0.85 -0.61 -0.51 -0.48 -0.38 3.18 3.48 4.00 4.06 4.73 4.74 4.99 5.31
0.8 of the way from SIGMA_0 to Γ: -1.40 -1.10 -0.65 -0.56 -0.52 -0.38 -0.37 -0.24 3.20 3.29 3.95 4.13 4.41 4.63 5.09 5.10
0.9 of the way from SIGMA_0 to Γ: -1.41 -1.12 -0.53 -0.48 -0.38 -0.36 -0.18 -0.07 3.14 3.21 3.86 4.19 4.21 4.51 4.93 5.08
0.1 of the way from Γ to Z: -1.29 -1.11 -0.56 -0.41 -0.40 -0.28 -0.12 -0.01 3.11 3.23 3.85 4.13 4.26 4.45 4.88 5.05
0.2 of the way from Γ to Z: -1.16 -1.08 -0.62 -0.42 -0.41 -0.29 -0.12 -0.02 3.21 3.27 3.90 4.17 4.32 4.44 4.87 5.04
0.3 of the way from Γ to Z: -1.07 -1.04 -0.69 -0.46 -0.41 -0.30 -0.12 -0.03 3.34 3.37 3.98 4.23 4.41 4.43 4.86 5.06
0.4 of the way from Γ to Z: -1.07 -0.98 -0.71 -0.51 -0.42 -0.32 -0.12 -0.04 3.44 3.56 4.06 4.33 4.42 4.53 4.85 5.05
0.5 of the way from Γ to Z: -1.17 -0.93 -0.67 -0.56 -0.42 -0.34 -0.13 -0.05 3.58 3.75 4.14 4.41 4.47 4.68 4.84 5.03
0.6 of the way from Γ to Z: -1.31 -0.90 -0.61 -0.61 -0.43 -0.36 -0.13 -0.06 3.73 3.92 4.21 4.42 4.64 4.84 4.86 5.00
0.7 of the way from Γ to Z: -1.36 -0.91 -0.63 -0.57 -0.43 -0.38 -0.12 -0.07 3.90 4.08 4.28 4.44 4.79 4.83 4.99 5.05
0.8 of the way from Γ to Z: -1.28 -0.96 -0.61 -0.55 -0.43 -0.40 -0.12 -0.09 4.07 4.20 4.33 4.45 4.81 4.81 5.12 5.21
0.9 of the way from Γ to Z: -1.21 -1.04 -0.58 -0.54 -0.43 -0.41 -0.11 -0.10 4.23 4.30 4.37 4.43 4.76 4.77 5.19 5.24
0.1 of the way from Z to A_0: -1.12 -1.12 -0.55 -0.55 -0.48 -0.48 -0.17 -0.17 4.38 4.38 4.42 4.42 4.78 4.78 5.26 5.26
0.2 of the way from Z to A_0: -1.12 -1.12 -0.62 -0.62 -0.54 -0.54 -0.34 -0.34 4.39 4.39 4.58 4.58 4.88 4.88 5.37 5.37
0.3 of the way from Z to A_0: -1.11 -1.11 -0.83 -0.83 -0.58 -0.58 -0.51 -0.51 4.40 4.40 4.68 4.68 5.05 5.05 5.27 5.27
0.4 of the way from Z to A_0: -1.11 -1.11 -1.05 -1.05 -0.84 -0.84 -0.49 -0.49 4.39 4.39 4.64 4.64 5.08 5.08 5.17 5.17
0.5 of the way from Z to A_0: -1.25 -1.25 -1.14 -1.14 -1.05 -1.05 -0.46 -0.46 4.36 4.36 4.55 4.55 4.82 4.82 5.15 5.15
0.6 of the way from Z to A_0: -1.37 -1.37 -1.34 -1.34 -1.06 -1.06 -0.43 -0.43 4.27 4.27 4.42 4.42 4.65 4.65 5.10 5.10
0.7 of the way from Z to A_0: -1.53 -1.53 -1.42 -1.42 -1.04 -1.04 -0.41 -0.41 4.14 4.14 4.25 4.25 4.61 4.61 5.07 5.07
0.8 of the way from Z to A_0: -1.66 -1.66 -1.45 -1.45 -1.02 -1.02 -0.39 -0.39 3.99 3.99 4.14 4.14 4.60 4.60 5.04 5.04
0.9 of the way from Z to A_0: -1.69 -1.69 -1.47 -1.47 -1.00 -1.00 -0.38 -0.38 3.89 3.89 4.10 4.10 4.60 4.60 5.02 5.02
0.1 of the way from E_0 to T: -1.62 -1.62 -1.54 -1.54 -0.98 -0.98 -0.40 -0.40 3.88 3.88 4.19 4.19 4.61 4.61 5.01 5.01
0.2 of the way from E_0 to T: -1.59 -1.59 -1.53 -1.53 -0.97 -0.97 -0.41 -0.41 3.96 3.96 4.30 4.30 4.61 4.61 5.06 5.06
0.3 of the way from E_0 to T: -1.53 -1.53 -1.43 -1.43 -0.97 -0.97 -0.43 -0.43 4.07 4.07 4.44 4.44 4.64 4.64 5.16 5.16
0.4 of the way from E_0 to T: -1.40 -1.40 -1.25 -1.25 -0.97 -0.97 -0.46 -0.46 4.19 4.19 4.54 4.54 4.76 4.76 5.31 5.31
0.5 of the way from E_0 to T: -1.23 -1.23 -1.03 -1.03 -0.97 -0.97 -0.48 -0.48 4.27 4.27 4.64 4.64 4.93 4.93 5.42 5.42
0.6 of the way from E_0 to T: -1.04 -1.04 -0.96 -0.96 -0.78 -0.78 -0.51 -0.51 4.29 4.29 4.78 4.78 5.09 5.09 5.32 5.32
0.7 of the way from E_0 to T: -1.01 -1.01 -0.79 -0.79 -0.54 -0.54 -0.52 -0.52 4.28 4.28 4.84 4.84 5.04 5.04 5.33 5.33
0.8 of the way from E_0 to T: -1.02 -1.02 -0.60 -0.60 -0.54 -0.54 -0.32 -0.32 4.27 4.27 4.65 4.65 4.98 4.98 5.38 5.38
0.9 of the way from E_0 to T: -1.02 -1.02 -0.55 -0.55 -0.47 -0.47 -0.16 -0.16 4.26 4.26 4.46 4.46 4.90 4.90 5.37 5.37
0.1 of the way from T to Y: -1.09 -0.97 -0.60 -0.51 -0.43 -0.41 -0.11 -0.10 4.03 4.36 4.38 4.48 4.82 4.87 5.33 5.34
0.2 of the way from T to Y: -1.16 -0.95 -0.61 -0.47 -0.43 -0.40 -0.12 -0.08 3.82 4.29 4.33 4.67 4.78 4.90 5.16 5.26
0.3 of the way from T to Y: -1.23 -0.97 -0.60 -0.45 -0.43 -0.38 -0.12 -0.07 3.64 4.17 4.27 4.71 4.71 4.99 5.03 5.06
0.4 of the way from T to Y: -1.28 -1.04 -0.57 -0.44 -0.43 -0.36 -0.13 -0.06 3.50 4.04 4.21 4.59 4.63 4.86 4.88 5.13
0.5 of the way from T to Y: -1.30 -1.12 -0.55 -0.45 -0.42 -0.34 -0.13 -0.04 3.40 3.92 4.15 4.45 4.51 4.69 4.81 5.21
0.6 of the way from T to Y: -1.27 -1.21 -0.54 -0.48 -0.42 -0.32 -0.13 -0.03 3.34 3.81 4.09 4.29 4.39 4.53 4.76 5.14
0.7 of the way from T to Y: -1.29 -1.20 -0.57 -0.53 -0.41 -0.31 -0.13 -0.02 3.32 3.75 4.04 4.13 4.28 4.41 4.75 5.03
0.8 of the way from T to Y: -1.19 -1.11 -0.63 -0.58 -0.41 -0.29 -0.13 -0.01 3.33 3.71 3.96 4.03 4.20 4.32 4.76 4.91
0.9 of the way from T to Y: -1.04 -1.04 -0.72 -0.62 -0.40 -0.28 -0.13 0.00 3.35 3.70 3.86 4.00 4.15 4.26 4.80 4.82
0.1 of the way from Γ to S: -1.41 -1.11 -0.53 -0.47 -0.38 -0.35 -0.18 -0.07 3.13 3.22 3.86 4.19 4.22 4.51 4.93 5.07
0.2 of the way from Γ to S: -1.40 -1.10 -0.64 -0.55 -0.53 -0.39 -0.35 -0.23 3.21 3.29 3.95 4.13 4.39 4.62 5.09 5.09
0.3 of the way from Γ to S: -1.37 -1.07 -0.86 -0.82 -0.59 -0.52 -0.46 -0.39 3.19 3.48 4.01 4.06 4.68 4.71 5.00 5.29
0.4 of the way from Γ to S: -1.33 -1.14 -1.07 -1.04 -0.83 -0.71 -0.51 -0.40 3.17 3.68 3.87 4.18 4.72 4.91 5.04 5.38
0.5 of the way from Γ to S: -1.37 -1.36 -1.22 -1.01 -1.01 -0.96 -0.50 -0.41 3.15 3.72 3.87 4.32 4.64 4.91 5.30 5.44
0.6 of the way from Γ to S: -1.45 -1.35 -1.34 -1.19 -1.03 -0.97 -0.49 -0.43 3.13 3.58 4.03 4.44 4.55 4.95 5.29 5.43
0.7 of the way from Γ to S: -1.54 -1.38 -1.35 -1.33 -0.99 -0.94 -0.49 -0.44 3.11 3.44 4.14 4.48 4.59 4.98 5.24 5.30
0.8 of the way from Γ to S: -1.53 -1.51 -1.34 -1.31 -0.94 -0.91 -0.48 -0.45 3.11 3.33 4.19 4.47 4.72 4.98 5.16 5.22
0.9 of the way from Γ to S: -1.54 -1.52 -1.33 -1.30 -0.92 -0.89 -0.48 -0.45 3.13 3.24 4.21 4.47 4.85 4.96 5.07 5.19
0.1 of the way from S to R: -1.55 -1.51 -1.32 -1.31 -0.90 -0.89 -0.48 -0.44 3.17 3.19 4.23 4.48 4.87 4.95 5.01 5.16
0.2 of the way from S to R: -1.57 -1.50 -1.37 -1.29 -0.95 -0.86 -0.49 -0.43 3.19 3.21 4.26 4.49 4.83 4.86 5.00 5.18
0.3 of the way from S to R: -1.60 -1.51 -1.42 -1.28 -0.98 -0.87 -0.48 -0.41 3.24 3.25 4.27 4.49 4.78 4.83 5.03 5.15
0.4 of the way from S to R: -1.61 -1.54 -1.42 -1.33 -0.97 -0.91 -0.46 -0.42 3.31 3.31 4.25 4.44 4.78 4.86 5.07 5.10
0.5 of the way from S to R: -1.62 -1.58 -1.40 -1.40 -0.97 -0.93 -0.43 -0.42 3.39 3.41 4.19 4.35 4.82 4.91 5.06 5.12
0.6 of the way from S to R: -1.63 -1.62 -1.47 -1.37 -1.04 -0.90 -0.44 -0.38 3.49 3.52 4.14 4.25 4.87 4.88 5.07 5.16
0.7 of the way from S to R: -1.65 -1.62 -1.53 -1.37 -1.08 -0.88 -0.45 -0.36 3.60 3.65 4.11 4.16 4.77 4.91 5.11 5.14
0.8 of the way from S to R: -1.67 -1.62 -1.56 -1.40 -1.08 -0.90 -0.44 -0.35 3.71 3.78 4.08 4.11 4.64 4.92 5.01 5.11
0.9 of the way from S to R: -1.66 -1.63 -1.54 -1.45 -1.04 -0.94 -0.41 -0.36 3.80 3.87 4.06 4.13 4.56 4.75 5.02 5.09
0.1 of the way from R to Z: -1.66 -1.66 -1.49 -1.49 -0.99 -0.99 -0.39 -0.39 3.89 3.89 4.13 4.13 4.59 4.59 5.07 5.07
0.2 of the way from R to Z: -1.62 -1.62 -1.48 -1.48 -1.01 -1.01 -0.40 -0.40 3.98 3.98 4.21 4.21 4.59 4.59 5.09 5.09
0.3 of the way from R to Z: -1.49 -1.49 -1.44 -1.44 -1.02 -1.02 -0.42 -0.42 4.12 4.12 4.33 4.33 4.60 4.60 5.12 5.12
0.4 of the way from R to Z: -1.38 -1.38 -1.30 -1.30 -1.04 -1.04 -0.44 -0.44 4.25 4.25 4.48 4.48 4.66 4.66 5.16 5.16
0.5 of the way from R to Z: -1.23 -1.23 -1.11 -1.11 -1.03 -1.03 -0.46 -0.46 4.35 4.35 4.58 4.58 4.86 4.86 5.19 5.19
0.6 of the way from R to Z: -1.10 -1.10 -1.02 -1.02 -0.81 -0.81 -0.49 -0.49 4.38 4.38 4.67 4.67 5.10 5.10 5.18 5.18
0.7 of the way from R to Z: -1.11 -1.11 -0.81 -0.81 -0.56 -0.56 -0.51 -0.51 4.39 4.39 4.69 4.69 5.03 5.03 5.28 5.28
0.8 of the way from R to Z: -1.12 -1.12 -0.61 -0.61 -0.54 -0.54 -0.33 -0.33 4.38 4.38 4.58 4.58 4.88 4.88 5.38 5.38
0.9 of the way from R to Z: -1.12 -1.12 -0.55 -0.55 -0.47 -0.47 -0.17 -0.17 4.38 4.38 4.42 4.42 4.78 4.78 5.26 5.26
0.1 of the way from Z to T: -1.12 -1.12 -0.56 -0.56 -0.42 -0.42 -0.11 -0.11 4.34 4.34 4.38 4.38 4.74 4.74 5.21 5.21
0.2 of the way from Z to T: -1.11 -1.11 -0.56 -0.56 -0.42 -0.42 -0.11 -0.11 4.33 4.33 4.38 4.38 4.75 4.75 5.22 5.22
0.3 of the way from Z to T: -1.10 -1.10 -0.56 -0.56 -0.42 -0.42 -0.11 -0.11 4.32 4.32 4.38 4.38 4.76 4.76 5.23 5.23
0.4 of the way from Z to T: -1.09 -1.09 -0.56 -0.56 -0.42 -0.42 -0.11 -0.11 4.31 4.31 4.38 4.38 4.78 4.78 5.25 5.25
0.5 of the way from Z to T: -1.07 -1.07 -0.56 -0.56 -0.42 -0.42 -0.11 -0.11 4.29 4.29 4.39 4.39 4.79 4.79 5.28 5.28
0.6 of the way from Z to T: -1.05 -1.05 -0.56 -0.56 -0.42 -0.42 -0.11 -0.11 4.28 4.28 4.39 4.39 4.81 4.81 5.30 5.30
0.7 of the way from Z to T: -1.04 -1.04 -0.56 -0.56 -0.42 -0.42 -0.11 -0.11 4.27 4.27 4.39 4.39 4.83 4.83 5.32 5.32
0.8 of the way from Z to T: -1.03 -1.03 -0.56 -0.56 -0.42 -0.42 -0.11 -0.11 4.26 4.26 4.39 4.39 4.84 4.84 5.34 5.34
0.9 of the way from Z to T: -1.03 -1.03 -0.56 -0.56 -0.42 -0.42 -0.11 -0.11 4.25 4.25 4.39 4.39 4.85 4.85 5.35 5.35
The density of states per eV and atom, smeared by 0.1 eV, against the energy in eV from the valence top. An orbital's share counts only what lies in the atoms' spheres. Energies with no states are left out. Columns: total, F p, Sr d, Te p.
-5.4: 0.16 0.12 0.00 0.00
-5.2: 1.65 1.21 0.02 0.01
-5.0: 2.90 2.16 0.02 0.01
-4.8: 1.79 1.35 0.01 0.00
-4.6: 0.16 0.12 0.00 0.00
-2.4: 0.04 0.00 0.00 0.01
-2.2: 0.24 0.00 0.00 0.07
-2.0: 0.60 0.02 0.01 0.18
-1.8: 0.62 0.02 0.01 0.20
-1.6: 0.96 0.03 0.01 0.32
-1.4: 0.67 0.02 0.01 0.23
-1.2: 0.48 0.01 0.01 0.17
-1.0: 0.90 0.02 0.01 0.34
-0.8: 0.56 0.01 0.00 0.21
-0.6: 0.55 0.01 0.00 0.22
-0.4: 0.75 0.01 0.01 0.31
-0.2: 0.18 0.00 0.00 0.08
0.0: 0.12 0.00 0.00 0.05
0.2: 0.01 0.00 0.00 0.00
3.0: 0.04 0.00 0.01 0.00
3.2: 0.14 0.00 0.04 0.00
3.4: 0.27 0.01 0.07 0.00
3.6: 0.18 0.00 0.04 0.00
3.8: 0.14 0.00 0.02 0.00
4.0: 0.27 0.00 0.04 0.00
4.2: 0.48 0.01 0.07 0.01
4.4: 0.56 0.01 0.07 0.02
4.6: 0.48 0.01 0.08 0.01
4.8: 0.49 0.01 0.08 0.01
5.0: 0.64 0.01 0.10 0.02
5.2: 0.74 0.02 0.11 0.02
5.4: 0.61 0.01 0.11 0.02
5.6: 0.64 0.01 0.15 0.02
5.8: 0.72 0.02 0.17 0.03
6.0: 0.61 0.01 0.13 0.02
6.2: 0.61 0.01 0.13 0.02
6.4: 0.69 0.01 0.13 0.03
6.6: 0.78 0.01 0.17 0.03
6.8: 0.69 0.01 0.16 0.03
7.0: 0.73 0.01 0.14 0.03
7.2: 0.56 0.01 0.11 0.03
7.4: 0.56 0.01 0.11 0.02
7.6: 0.52 0.01 0.10 0.02
7.8: 0.41 0.01 0.08 0.02
8.0: 0.54 0.01 0.11 0.03
8.2: 0.60 0.01 0.12 0.04
8.4: 0.50 0.01 0.09 0.03
8.6: 0.51 0.01 0.09 0.03
8.8: 0.64 0.01 0.11 0.05
9.0: 0.58 0.01 0.10 0.05
9.2: 0.57 0.01 0.10 0.05
9.4: 0.76 0.02 0.11 0.07
9.6: 0.57 0.01 0.05 0.06
9.8: 0.61 0.01 0.05 0.06
10.0: 0.55 0.01 0.04 0.04
10.2: 0.57 0.02 0.04 0.03
10.4: 0.52 0.01 0.03 0.02
10.6: 0.54 0.01 0.03 0.03

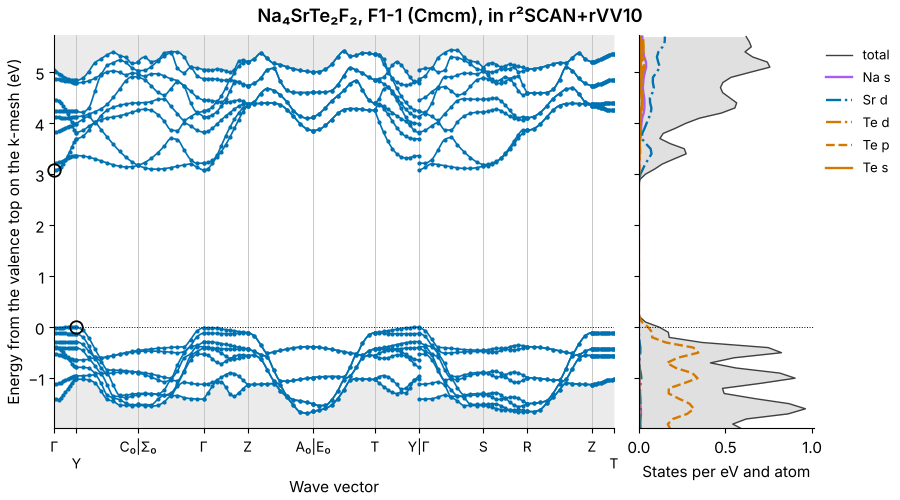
Bands and density of states of F1-1, in its cell of 18 atoms. The gap is 3.07 eV and indirect. The valence top lies at Y with most weight on Te p, and the conduction bottom at Γ with most on Te s. Dots are calculated levels and lines join them in order of energy; only 16 bands round the valence top were kept, and any others lie in the grey areas. Rings mark the band edges.

F1-SQS, a special quasirandom structure of polymorph F1, has 36 atoms in the cell that was calculated.
Its relaxation, from the learned potential's structure, with the volume in Å³/atom, the pressure in GPa, the largest force in eV/Å and the energy in meV/atom above the last step's:
24.054 +0.07 0.120 +0.49
23.576 +0.60 0.127 +0.83
23.927 +0.01 0.025 0.00
Relaxed:
P1; a 8.181, b 8.206, c 14.350, α 103.2, β 97.2, γ 109.7
Na 0.506 0.420 0.521
Na 0.628 0.154 0.285
Na 0.661 0.619 0.755
Na 0.862 0.049 0.870
Na 0.184 0.929 0.144
Na 0.244 0.238 0.023
Na 0.354 0.368 0.264
Na 0.051 0.345 0.407
Na 0.930 0.647 0.591
Na 0.096 0.628 0.270
Na 0.033 0.027 0.526
Na 0.682 0.458 0.146
Na 0.002 0.488 0.023
Na 0.782 0.743 0.014
Na 0.868 0.887 0.266
Na 0.851 0.323 0.711
Sr 0.537 0.837 0.419
Sr 0.525 0.003 0.018
Sr 0.362 0.907 0.727
Sr 0.313 0.514 0.871
Te 0.598 0.312 0.898
Te 0.435 0.685 0.132
Te 0.718 0.917 0.647
Te 0.278 0.057 0.369
Te 0.099 0.807 0.899
Te 0.933 0.183 0.140
Te 0.213 0.455 0.641
Te 0.769 0.566 0.372
F 0.790 0.058 0.383
F 0.154 0.895 0.608
F 0.588 0.791 0.892
F 0.433 0.190 0.137
F 0.280 0.560 0.369
F 0.721 0.456 0.637
F 0.085 0.309 0.914
F 0.934 0.684 0.138
Na has 3 to 6 Te/F at 2.12–3.64 Å (uncounted ones from 2.62); Sr has 4 to 6 Te/F at 2.21–3.57 Å (uncounted ones from 3.32).
By those neighbours, the Na polyhedra share corners, edges and faces with one another and form a three-dimensional network; the Sr polyhedra share corners and faces with one another and form chains. All the bonds between cations and anions together form a three-dimensional network.

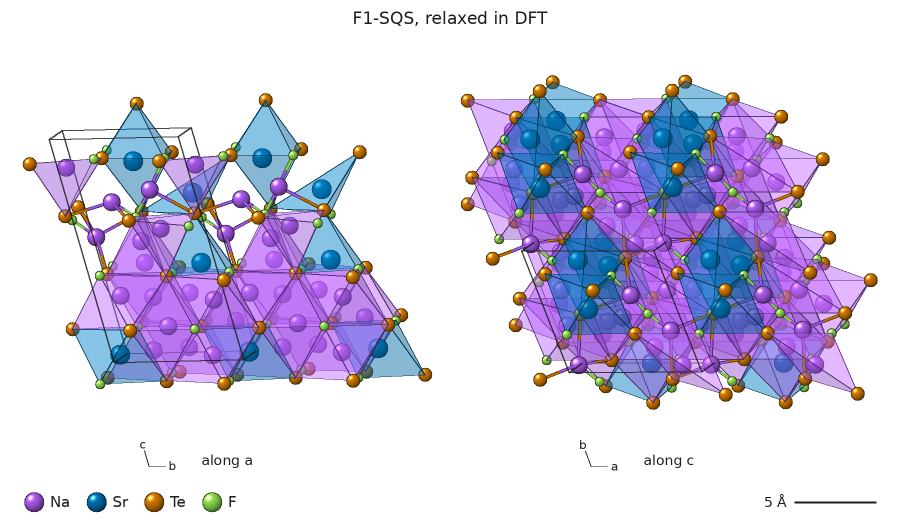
F1-SQS, relaxed in DFT, seen along a (left) and along c (right), with its conventional cell outlined. Polyhedra are drawn round Na and Sr where four to nine neighbours enclose it.

Volume 23.93 Å³/atom. Energy +70.2 meV/atom above DFT's lowest, where the learned potential had +61.2 above its own lowest of these.
On the final k-mesh, 3×3×2, the largest force is 0.025 eV/Å.
The gap is 2.74 eV, and direct to within 0.005 eV.
The valence top lies at k = (0.000, 0.000, 0.500) in the calculated cell's axes, and is 96% Te p. Its inverse masses along x, y and z are 0.95, 1.83 and 0.02 per electron mass.
The conduction bottom lies at k = (0.000, 0.000, 0.000) in the calculated cell's axes, and is 39% Te s, 32% Na s, 18% Sr s and 6% F s. Its inverse masses along x, y and z are 3.58, 3.63 and 3.30 per electron mass.
The relaxation and the bands in r²SCAN+rVV10 took 2955 s on 16 CPU cores (AMD EPYC).
In our DFT code, on that code's own k-mesh, r²SCAN without rVV10 gives a gap of 2.80 eV and the hybrid with 25.5% exact exchange 4.08 eV. That share is 1/ε∞, with ε∞ = 3.91 from r²SCAN's linear response for F1-1. Adding the shift gives 4.03 eV.
The density of states per eV and atom, smeared by 0.1 eV, against the energy in eV from the valence top. An orbital's share counts only what lies in the atoms' spheres. Energies with no states are left out. Columns: total, F p, Sr d, Te p.
-6.0: 0.21 0.15 0.01 0.00
-5.8: 0.45 0.33 0.01 0.00
-5.6: 0.38 0.28 0.00 0.00
-5.4: 0.54 0.40 0.00 0.00
-5.2: 0.75 0.57 0.00 0.00
-5.0: 0.97 0.73 0.00 0.00
-4.8: 0.31 0.23 0.01 0.00
-4.6: 0.58 0.43 0.00 0.00
-4.4: 0.77 0.58 0.00 0.00
-4.2: 0.59 0.44 0.01 0.00
-4.0: 0.66 0.49 0.00 0.00
-3.8: 0.44 0.33 0.00 0.00
-3.6: 0.01 0.01 0.00 0.00
-2.6: 0.01 0.00 0.00 0.00
-2.4: 0.12 0.00 0.00 0.04
-2.2: 0.31 0.01 0.00 0.09
-2.0: 0.46 0.01 0.01 0.14
-1.8: 0.62 0.02 0.01 0.20
-1.6: 0.59 0.01 0.01 0.20
-1.4: 0.69 0.01 0.01 0.24
-1.2: 0.76 0.01 0.01 0.27
-1.0: 0.66 0.01 0.01 0.24
-0.8: 0.55 0.01 0.01 0.21
-0.6: 0.75 0.01 0.01 0.30
-0.4: 0.69 0.01 0.01 0.28
-0.2: 0.31 0.00 0.00 0.13
0.0: 0.13 0.00 0.00 0.06
0.2: 0.01 0.00 0.00 0.00
2.8: 0.01 0.00 0.00 0.00
3.0: 0.01 0.00 0.00 0.00
3.2: 0.04 0.00 0.01 0.00
3.4: 0.24 0.00 0.04 0.00
3.6: 0.38 0.01 0.06 0.01
3.8: 0.46 0.01 0.08 0.01
4.0: 0.51 0.01 0.09 0.01
4.2: 0.58 0.01 0.10 0.02
4.4: 0.62 0.01 0.10 0.02
4.6: 0.58 0.01 0.09 0.02
4.8: 0.57 0.01 0.09 0.02
5.0: 0.59 0.01 0.10 0.02
5.2: 0.54 0.01 0.09 0.02
5.4: 0.51 0.01 0.09 0.02
5.6: 0.61 0.01 0.11 0.02
5.8: 0.62 0.01 0.11 0.02
6.0: 0.63 0.01 0.11 0.02
6.2: 0.58 0.01 0.10 0.02
6.4: 0.59 0.01 0.11 0.03
6.6: 0.60 0.01 0.11 0.03
6.8: 0.68 0.01 0.13 0.03

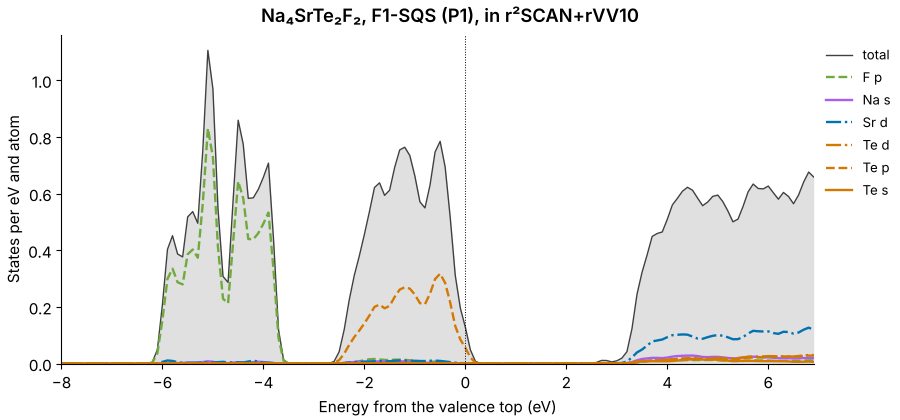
Density of states of F1-SQS, smeared by 0.1 eV. The gap on the k-mesh is 2.74 eV. The valence top has most weight on Te p, and the conduction bottom on Te s. No bands along a path were calculated for this cell of 36 atoms.

F2-1, one ordering of polymorph F2, has 54 atoms in the cell that was calculated.
Its relaxation, from the learned potential's structure, with the volume in Å³/atom, the pressure in GPa, the largest force in eV/Å and the energy in meV/atom above the last step's:
22.182 +0.15 0.130 +0.37
22.629 -0.54 0.126 +1.16
22.210 +0.07 0.040 +0.03
22.234 +0.01 0.029 0.00
Relaxed:
Pm; a 13.941, b 4.650, c 19.006, α 90.0, β 103.0, γ 90.0
Na 1a 0.284 0.000 0.993
Na 1a 0.819 0.000 0.506
Na 1b 0.190 0.500 0.056
Na 1a 0.563 0.000 0.753
Na 1b 0.396 0.500 0.755
Na 1b 0.856 0.500 0.625
Na 1b 0.609 0.500 0.877
Na 1b 0.645 0.500 0.504
Na 1b 0.114 0.500 0.361
Na 1a 0.670 0.000 0.021
Na 1a 0.154 0.000 0.499
Na 1a 0.893 0.000 0.749
Na 1b 0.728 0.500 0.751
Na 1b 0.194 0.500 0.625
Na 1b 0.933 0.500 0.871
Na 1b 0.991 0.500 0.502
Na 1b 0.436 0.500 0.363
Na 1a 0.480 0.000 0.500
Na 1b 0.811 0.500 0.016
Na 1a 0.228 0.000 0.751
Na 1b 0.060 0.500 0.748
Na 1b 0.519 0.500 0.627
Na 1b 0.256 0.500 0.873
Na 1b 0.317 0.500 0.499
Sr 1a 0.228 0.000 0.206
Sr 1b 0.775 0.500 0.360
Sr 1a 0.556 0.000 0.203
Sr 1b 0.485 0.500 0.025
Sr 1a 0.890 0.000 0.198
Sr 1a 0.995 0.000 0.020
Te 1b 0.387 0.500 0.182
Te 1a 0.614 0.000 0.382
Te 1a 0.689 0.000 0.625
Te 1a 0.434 0.000 0.882
Te 1b 0.717 0.500 0.182
Te 1a 0.947 0.000 0.378
Te 1a 0.022 0.000 0.624
Te 1a 0.770 0.000 0.876
Te 1b 0.052 0.500 0.176
Te 1a 0.281 0.000 0.380
Te 1a 0.358 0.000 0.629
Te 1a 0.095 0.000 0.871
F 1b 0.645 0.500 0.996
F 1a 0.178 0.000 0.070
F 1b 0.817 0.500 0.496
F 1b 0.562 0.500 0.752
F 1b 0.964 0.500 0.991
F 1a 0.528 0.000 0.071
F 1b 0.153 0.500 0.501
F 1b 0.893 0.500 0.747
F 1b 0.305 0.500 0.993
F 1a 0.844 0.000 0.067
F 1b 0.483 0.500 0.502
F 1b 0.228 0.500 0.750
Na has 5 to 8 Te/F at 2.21–3.77 Å (uncounted ones from 3.12); Sr has 6 to 8 Te/F at 2.40–3.71 Å.
By those neighbours, the Na polyhedra share corners, edges and faces with one another and form a three-dimensional network; the Sr polyhedra share corners, edges and faces with one another and form sheets. All the bonds between cations and anions together form a three-dimensional network.

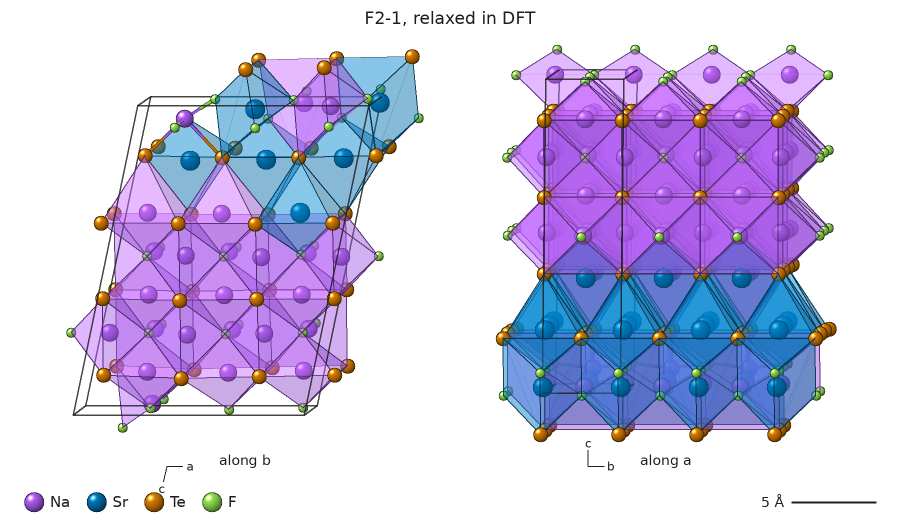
F2-1, relaxed in DFT, seen along b (left) and along a (right), with its conventional cell outlined. Polyhedra are drawn round Na and Sr where four to nine neighbours enclose it.

Volume 22.23 Å³/atom. Energy +8.9 meV/atom above DFT's lowest, where the learned potential had +5.8 above its own lowest of these.
On the final k-mesh, 5×2×2, the largest force is 0.030 eV/Å.
The gap is 2.25 eV, and direct to within 0.005 eV.
The valence top lies at k = (0.000, 0.500, 0.000) in the calculated cell's axes, and is 97% Te p. Its inverse masses along x, y and z are 0.02, 3.06 and 0.01 per electron mass.
The conduction bottom lies at k = (0.000, 0.000, 0.500) in the calculated cell's axes, and is 86% Sr d and 11% Te d. Its inverse masses along x, y and z are 3.61, 3.49 and 0.01 per electron mass.
The relaxation and the bands in r²SCAN+rVV10 took 11025 s on 16 CPU cores (Intel(R) Xeon(R) Processor).
In our DFT code, on that code's own k-mesh, r²SCAN without rVV10 gives a gap of 2.28 eV and the hybrid with 25.5% exact exchange 3.60 eV. That share is 1/ε∞, with ε∞ = 3.91 from r²SCAN's linear response for F1-1, since this one's own ε∞ wasn't calculated. Adding the shift gives 3.56 eV.
The density of states per eV and atom, smeared by 0.1 eV, against the energy in eV from the valence top. An orbital's share counts only what lies in the atoms' spheres. Energies with no states are left out. Columns: total, F p, Sr d, Te p.
-5.8: 0.10 0.07 0.00 0.00
-5.6: 0.62 0.45 0.01 0.00
-5.4: 1.14 0.84 0.02 0.00
-5.2: 1.14 0.86 0.01 0.00
-5.0: 1.62 1.22 0.00 0.00
-4.8: 1.44 1.08 0.00 0.00
-4.6: 0.58 0.43 0.00 0.00
-4.4: 0.02 0.02 0.00 0.00
-2.8: 0.01 0.00 0.00 0.00
-2.6: 0.05 0.00 0.00 0.02
-2.4: 0.20 0.00 0.00 0.06
-2.2: 0.28 0.00 0.00 0.09
-2.0: 0.41 0.01 0.00 0.13
-1.8: 0.62 0.02 0.01 0.20
-1.6: 0.81 0.02 0.01 0.27
-1.4: 0.71 0.01 0.01 0.25
-1.2: 0.68 0.01 0.02 0.25
-1.0: 0.77 0.02 0.01 0.29
-0.8: 0.59 0.01 0.01 0.23
-0.6: 0.60 0.01 0.00 0.24
-0.4: 0.53 0.01 0.00 0.22
-0.2: 0.28 0.00 0.00 0.12
0.0: 0.10 0.00 0.00 0.05
0.2: 0.01 0.00 0.00 0.00
2.2: 0.01 0.00 0.00 0.00
2.6: 0.01 0.00 0.00 0.00
2.8: 0.05 0.00 0.01 0.00
3.0: 0.15 0.00 0.04 0.00
3.2: 0.05 0.00 0.01 0.00
3.4: 0.15 0.00 0.03 0.00
3.6: 0.27 0.00 0.05 0.01
3.8: 0.25 0.00 0.04 0.01
4.0: 0.29 0.01 0.04 0.01
4.2: 0.35 0.01 0.05 0.01
4.4: 0.50 0.01 0.08 0.01
4.6: 0.54 0.01 0.08 0.01
4.8: 0.62 0.01 0.10 0.02
5.0: 0.61 0.01 0.10 0.02
5.2: 0.62 0.01 0.11 0.02
5.4: 0.71 0.02 0.15 0.02
5.6: 0.68 0.01 0.14 0.02
5.8: 0.64 0.01 0.14 0.02
6.0: 0.75 0.01 0.17 0.03
6.2: 0.76 0.01 0.17 0.02
6.4: 0.69 0.01 0.15 0.02
6.6: 0.64 0.01 0.15 0.02

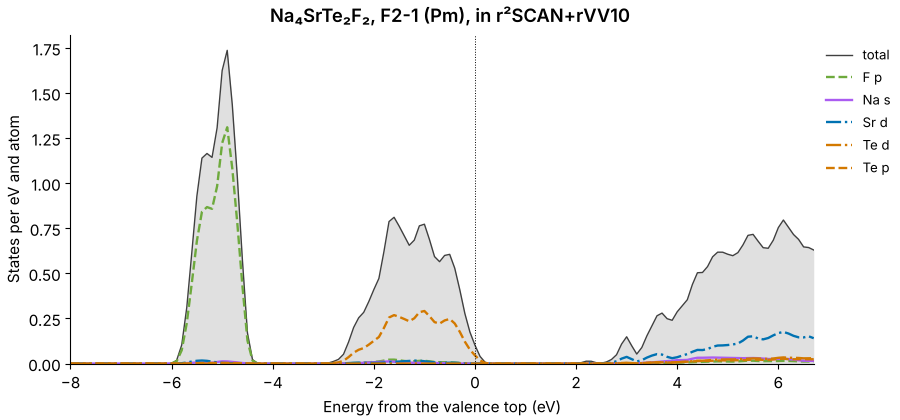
Density of states of F2-1, smeared by 0.1 eV. The gap on the k-mesh is 2.25 eV. The valence top has most weight on Te p, and the conduction bottom on Sr d. No bands along a path were calculated for this cell of 54 atoms.

F2-244, an ordering of polymorph F2, has 54 atoms in the cell that was calculated.
Its relaxation, from the learned potential's structure, with the volume in Å³/atom, the pressure in GPa, the largest force in eV/Å and the energy in meV/atom above the last step's:
23.179 -0.39 3.222 +98.84
22.743 +0.11 3.220 +89.45
22.603 +0.10 2.856 +64.93
22.419 +0.21 2.362 +43.52
22.354 +0.16 1.921 +31.80
22.209 +0.29 1.344 +18.50
22.179 +0.30 1.090 +12.69
22.210 +0.26 0.720 +7.03
22.288 +0.13 0.457 +3.98
22.413 -0.05 0.565 +3.13
22.449 -0.04 0.330 +2.09
22.409 +0.03 0.440 +1.87
22.406 -0.01 0.228 +1.20
22.416 -0.11 0.258 +1.03
22.395 +0.02 0.226 +0.57
22.415 +0.03 0.322 +0.91
22.394 +0.05 0.195 +0.40
22.397 +0.07 0.157 +0.52
22.394 +0.07 0.195 +0.40
22.845 -0.59 0.188 +1.24
22.402 +0.06 0.043 +0.02
22.415 +0.03 0.041 +0.01
22.415 +0.03 0.041 +0.01
22.866 -0.63 0.037 +0.94
22.408 +0.05 0.017 0.00
Relaxed:
Pm; a 13.993, b 4.650, c 19.019, α 90.0, β 102.1, γ 90.0
Na 1a 0.826 0.000 0.506
Na 1a 0.557 0.000 0.751
Na 1b 0.392 0.500 0.749
Na 1b 0.858 0.500 0.627
Na 1b 0.591 0.500 0.875
Na 1b 0.655 0.500 0.505
Na 1a 0.581 0.000 0.201
Na 1b 0.099 0.500 0.347
Na 1a 0.620 0.000 0.992
Na 1a 0.153 0.000 0.499
Na 1b 0.548 0.500 0.078
Na 1a 0.891 0.000 0.751
Na 1b 0.722 0.500 0.750
Na 1b 0.189 0.500 0.627
Na 1b 0.918 0.500 0.871
Na 1b 0.994 0.500 0.503
Na 1a 0.894 0.000 0.199
Na 1a 0.953 0.000 0.993
Na 1a 0.485 0.000 0.503
Na 1a 0.225 0.000 0.751
Na 1b 0.059 0.500 0.754
Na 1b 0.519 0.500 0.625
Na 1b 0.270 0.500 0.874
Na 1b 0.314 0.500 0.500
Sr 1a 0.217 0.000 0.201
Sr 1b 0.786 0.500 0.358
Sr 1a 0.352 0.000 0.030
Sr 1b 0.139 0.500 0.025
Sr 1b 0.445 0.500 0.352
Sr 1b 0.815 0.500 0.045
Te 1b 0.384 0.500 0.175
Te 1a 0.619 0.000 0.382
Te 1a 0.688 0.000 0.625
Te 1a 0.426 0.000 0.871
Te 1b 0.730 0.500 0.190
Te 1a 0.955 0.000 0.383
Te 1a 0.023 0.000 0.630
Te 1a 0.758 0.000 0.874
Te 1b 0.050 0.500 0.175
Te 1a 0.286 0.000 0.378
Te 1a 0.356 0.000 0.625
Te 1a 0.096 0.000 0.881
F 1b 0.639 0.500 0.995
F 1a 0.192 0.000 0.067
F 1b 0.820 0.500 0.499
F 1b 0.557 0.500 0.749
F 1b 0.960 0.500 0.989
F 1a 0.524 0.000 0.072
F 1b 0.156 0.500 0.506
F 1b 0.891 0.500 0.750
F 1b 0.297 0.500 0.992
F 1a 0.850 0.000 0.068
F 1b 0.484 0.500 0.493
F 1b 0.224 0.500 0.751
Na has 5 or 6 Te/F at 2.20–3.56 Å (uncounted ones from 2.97); Sr has 6 or 7 Te/F at 2.38–3.68 Å.
By those neighbours, the Na polyhedra share corners, edges and faces with one another and form a three-dimensional network; the Sr polyhedra share corners, edges and faces with one another and form sheets. All the bonds between cations and anions together form a three-dimensional network.

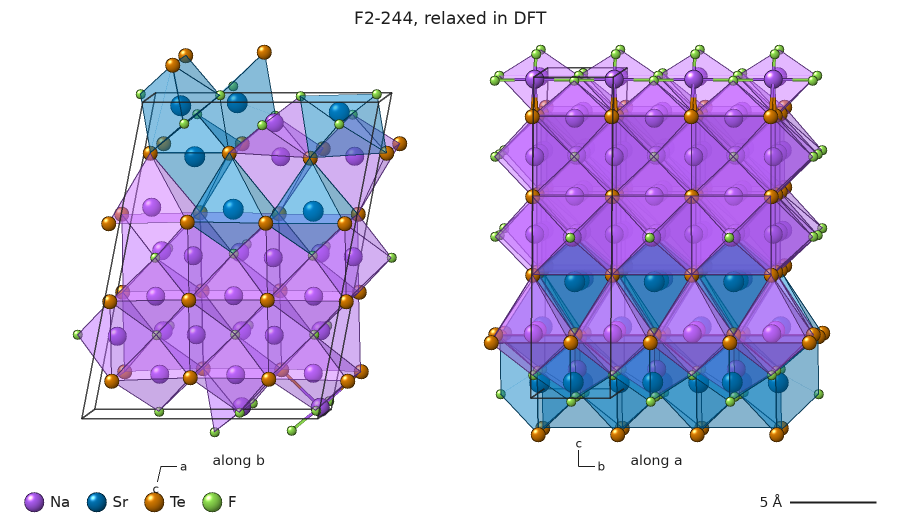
F2-244, relaxed in DFT, seen along b (left) and along a (right), with its conventional cell outlined. Polyhedra are drawn round Na and Sr where four to nine neighbours enclose it.

Volume 22.41 Å³/atom. Energy +16.6 meV/atom above DFT's lowest, where the learned potential had +13.9 above its own lowest of these.
On the final k-mesh, 5×2×2, the largest force is 0.035 eV/Å.
The gap is 2.43 eV, and direct.
The valence top lies at k = (0.000, 0.000, 0.000) in the calculated cell's axes, and is 95% Te p and 3% Sr d. Its inverse masses along x, y and z are 0.03, 2.78 and 0.00 per electron mass.
The conduction bottom lies at k = (0.000, 0.000, 0.000) in the calculated cell's axes, and is 80% Sr d, 11% Te d and 4% Na s. Its inverse masses along x, y and z are 2.47, 3.20 and 0.03 per electron mass.
The relaxation and the bands in r²SCAN+rVV10 took 6776 s on 16 CPU cores (AMD EPYC), not counting earlier runs of it.
In our DFT code, on that code's own k-mesh, r²SCAN without rVV10 gives a gap of 2.47 eV and the hybrid with 25.5% exact exchange 3.80 eV. That share is 1/ε∞, with ε∞ = 3.91 from r²SCAN's linear response for F1-1, since this one's own ε∞ wasn't calculated. Adding the shift gives 3.76 eV.
The density of states per eV and atom, smeared by 0.1 eV, against the energy in eV from the valence top. An orbital's share counts only what lies in the atoms' spheres. Energies with no states are left out. Columns: total, F p, Te p, Sr d.
-6.4: 0.11 0.08 0.00 0.00
-6.2: 0.31 0.22 0.00 0.01
-6.0: 0.55 0.41 0.00 0.01
-5.8: 0.71 0.53 0.00 0.01
-5.6: 1.61 1.19 0.00 0.01
-5.4: 1.52 1.14 0.00 0.00
-5.2: 1.10 0.84 0.00 0.01
-5.0: 0.63 0.48 0.00 0.00
-4.8: 0.14 0.10 0.00 0.00
-3.0: 0.01 0.00 0.00 0.00
-2.8: 0.08 0.00 0.02 0.00
-2.6: 0.20 0.00 0.06 0.00
-2.4: 0.47 0.01 0.14 0.00
-2.2: 0.63 0.02 0.20 0.00
-2.0: 0.76 0.02 0.25 0.01
-1.8: 0.56 0.01 0.19 0.01
-1.6: 0.50 0.01 0.18 0.01
-1.4: 0.82 0.01 0.30 0.01
-1.2: 0.71 0.01 0.27 0.01
-1.0: 0.69 0.01 0.27 0.01
-0.8: 0.71 0.01 0.30 0.01
-0.6: 0.33 0.00 0.14 0.00
-0.4: 0.15 0.00 0.07 0.00
-0.2: 0.02 0.00 0.01 0.00
0.0: 0.03 0.00 0.01 0.00
2.4: 0.02 0.00 0.00 0.00
2.6: 0.03 0.00 0.00 0.00
2.8: 0.05 0.00 0.00 0.01
3.0: 0.17 0.00 0.00 0.04
3.2: 0.16 0.00 0.00 0.03
3.4: 0.30 0.01 0.01 0.04
3.6: 0.36 0.01 0.01 0.05
3.8: 0.40 0.01 0.01 0.05
4.0: 0.43 0.01 0.01 0.06
4.2: 0.58 0.01 0.02 0.08
4.4: 0.56 0.01 0.02 0.08
4.6: 0.65 0.01 0.02 0.11
4.8: 0.62 0.01 0.02 0.11
5.0: 0.66 0.01 0.02 0.13
5.2: 0.70 0.02 0.02 0.14
5.4: 0.69 0.02 0.02 0.15
5.6: 0.67 0.01 0.02 0.13
5.8: 0.72 0.02 0.03 0.15
6.0: 0.64 0.01 0.02 0.14
6.2: 0.56 0.01 0.02 0.12

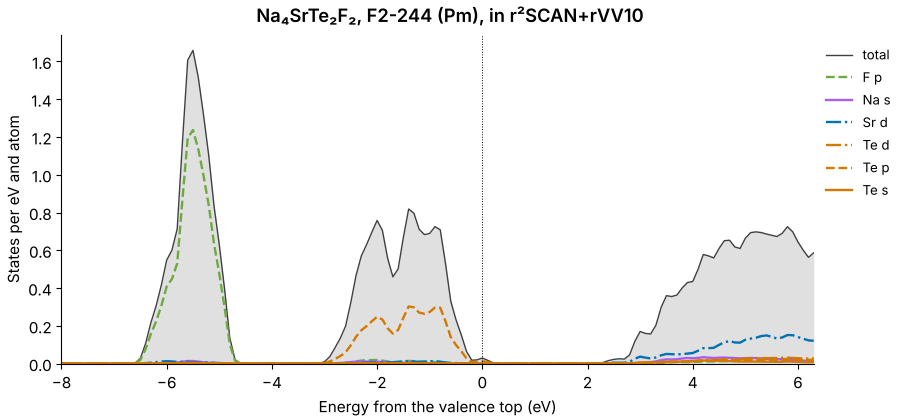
Density of states of F2-244, smeared by 0.1 eV. The gap on the k-mesh is 2.43 eV. The valence top has most weight on Te p, and the conduction bottom on Sr d. No bands along a path were calculated for this cell of 54 atoms.
